# Optical properties: La2GaCu10Si5Sb6, polymorph F1

La2GaCu10Si5Sb6 is treated as an alloy, with no charges.

Values are for ordering F1-1 (Cm) alone. It stands for 100% of this polymorph's weight at 300 K, which includes any orderings that have no DFT of their own.



### Set-up

The cell has 24 atoms, and these vectors in Å, which fix the axes x, y and z and all fractional coordinates: a₁ = (0.0000, -4.1317, 0.0000); a₂ = (-5.7775, 2.0658, -0.0003); a₃ = (1.4851, 0.0000, -18.2875). The ground state is that of r²SCAN+rVV10 in VASP, at 600 eV on a 9×6×2 mesh, with 255 valence electrons.

```
       N       E                     dE             d eps       ncg     rms          rms(c)
DAV:   1    -0.389799183816E+03   -0.38980E+03   -0.25098E+01 29912   0.124E+02    0.253E+01
DAV:   2    -0.508424021559E+03   -0.11862E+03   -0.10901E+02 29656   0.172E+02    0.136E+02
DAV:   3    -0.382462980633E+03    0.12596E+03   -0.20588E+02 25856   0.519E+02    0.344E+01
DAV:   4    -0.379961573638E+03    0.25014E+01   -0.35554E+01 31424   0.804E+01    0.191E+01
DAV:   5    -0.377521496634E+03    0.24401E+01   -0.64273E+00 28704   0.324E+01    0.149E+01
DAV:   6    -0.377202983912E+03    0.31851E+00   -0.35060E+00 27616   0.250E+01    0.116E+01
DAV:   7    -0.375820828141E+03    0.13822E+01   -0.23032E+00 27488   0.225E+01    0.632E+00
DAV:   8    -0.375346994119E+03    0.47383E+00   -0.22460E+00 30144   0.184E+01    0.504E+00
DAV:   9    -0.375500513031E+03   -0.15352E+00   -0.96532E-01 28504   0.128E+01    0.467E+00
DAV:  10    -0.375526537788E+03   -0.26025E-01   -0.32923E-01 31616   0.406E+00    0.417E+00
DAV:  11    -0.375509776899E+03    0.16761E-01   -0.90095E-02 31584   0.291E+00    0.413E+00
DAV:  12    -0.375487610356E+03    0.22167E-01   -0.35396E-02 31616   0.148E+00    0.403E+00
DAV:  13    -0.375523879473E+03   -0.36269E-01   -0.15529E-02 29848   0.154E+00    0.433E+00
DAV:  14    -0.375114501435E+03    0.40938E+00   -0.41944E-01 28456   0.837E+00    0.296E+00
DAV:  15    -0.375063718588E+03    0.50783E-01   -0.27296E-01 31264   0.386E+00    0.288E+00
DAV:  16    -0.375053600356E+03    0.10118E-01   -0.10173E-01 31552   0.328E+00    0.258E+00
DAV:  17    -0.375031257292E+03    0.22343E-01   -0.50978E-02 30088   0.257E+00    0.172E+00
DAV:  18    -0.375024765559E+03    0.64917E-02   -0.40100E-02 31616   0.172E+00    0.150E+00
DAV:  19    -0.375021156224E+03    0.36093E-02   -0.24297E-02 31616   0.129E+00    0.115E+00
DAV:  20    -0.375018721811E+03    0.24344E-02   -0.92189E-03 30328   0.127E+00    0.925E-01
DAV:  21    -0.375011172803E+03    0.75490E-02   -0.13198E-02 30384   0.157E+00    0.109E+00
DAV:  22    -0.375011047435E+03    0.12537E-03   -0.13368E-02 30352   0.109E+00    0.147E+00
DAV:  23    -0.375011872457E+03   -0.82502E-03   -0.64758E-03 28512   0.728E-01    0.122E+00
DAV:  24    -0.375012265207E+03   -0.39275E-03   -0.14581E-03 27872   0.367E-01    0.968E-01
DAV:  25    -0.375012334217E+03   -0.69009E-04   -0.10765E-03 29104   0.247E-01    0.832E-01
DAV:  26    -0.375012469991E+03   -0.13577E-03   -0.53086E-04 26808   0.219E-01    0.689E-01
DAV:  27    -0.375012880556E+03   -0.41056E-03   -0.43923E-04 26184   0.196E-01    0.621E-01
DAV:  28    -0.375011876150E+03    0.10044E-02   -0.87548E-04 27952   0.530E-01    0.423E-01
DAV:  29    -0.375011448466E+03    0.42768E-03   -0.10433E-03 30768   0.299E-01    0.327E-01
DAV:  30    -0.375011280389E+03    0.16808E-03   -0.51210E-04 28152   0.203E-01    0.344E-01
DAV:  31    -0.375011070733E+03    0.20966E-03   -0.40070E-04 27392   0.168E-01    0.300E-01
DAV:  32    -0.375010813517E+03    0.25722E-03   -0.35517E-04 28336   0.175E-01    0.297E-01
DAV:  33    -0.375010432293E+03    0.38122E-03   -0.40271E-04 27792   0.265E-01    0.309E-01
DAV:  34    -0.375010381664E+03    0.50629E-04   -0.49041E-04 27600   0.168E-01    0.305E-01
DAV:  35    -0.375010389831E+03   -0.81668E-05   -0.19765E-04 23856   0.122E-01    0.316E-01
DAV:  36    -0.375010387878E+03    0.19535E-05   -0.59299E-05 18368   0.681E-02
   1 F= -.37501039E+03 E0= -.37499261E+03  d E =-.355600E-01
```

Its density was then held while many empty bands were found on other meshes. ε₂ is the sum of the squared dipoles of all the vertical transitions at each energy, broadened by Gaussians of 0.2 eV, and ε₁ follows from it by the Kramers–Kronig relation. This treats electrons and holes as independent, so it has no excitons, no local fields and no transitions that need a phonon. These are the optical run's main settings.

```
ENCUT = 600
NBANDS = 262
ISMEAR = 0
SIGMA = 0.2
METAGGA = R2SCAN
LUSE_VDW = True
BPARAM = 11.95
CPARAM = 0.0093
ICHARG = 11
LOPTICS = True
OMEGAMAX = 120
NEDOS = 12001
CSHIFT = 0.01
```

### Convergence

Bands cross the Fermi level, so there is no gap, and the free electrons screen light with a plasma energy ωp, which their velocities at the Fermi level set. The run has no spin. Magnetic order or a larger cell, which it doesn't allow, could open a gap. A run is complete up to its top band's lowest level, measured from the Fermi level, and VASP rounds the number of bands up to suit its processors.

On the 7×5×2 mesh VASP gives this tensor of ωp², in eV²:

```
 plasma frequency squared (from intraband transitions)
       5.622      -0.000      -0.413
      -0.000       7.561       0.000
      -0.413       0.000       2.075
```

On the 8×5×2 mesh VASP gives this tensor of ωp², in eV²:

```
 plasma frequency squared (from intraband transitions)
       5.666      -0.000      -0.082
      -0.000       7.038       0.000
      -0.082       0.000       3.024
```

On the 8×6×2 mesh VASP gives this tensor of ωp², in eV²:

```
 plasma frequency squared (from intraband transitions)
       4.602      -0.000      -0.164
      -0.000       6.976       0.000
      -0.164       0.000       2.816
```

| Mesh | Distinct points | Bands | Complete to (eV) | ωp² along x (eV²) | Along y | Along z |
| --- | --- | --- | --- | --- | --- | --- |
| 7×5×2 | 36 | 272 | 20.29 | 5.62 | 7.56 | 2.08 |
| 8×5×2 | 42 | 272 | 20.13 | 5.67 | 7.04 | 3.02 |
| 8×6×2 | 48 | 272 | 20.24 | 4.60 | 6.98 | 2.82 |

A metal's sums are rough, so the meshes are averaged. The free electrons add −ωp² / (ω (ω + iγ)) to the tensor, with an assumed damping γ of 0.1 eV. VASP's mean ωp² is 5.042 eV², whose root is 2.25 eV. That is rough, and its filling is smeared by 0.2 eV. The calculation of the carriers, which interpolates the bands to a far denser mesh, gave principal plasma energies of 1.555, 2.004 and 2.702 eV. Those are used from here on, along their own axes: 1.555 eV along (0.00, 0.00, 1.00), 2.004 eV along (1.00, 0.00, 0.00) and 2.702 eV along (0.00, 1.00, 0.00).

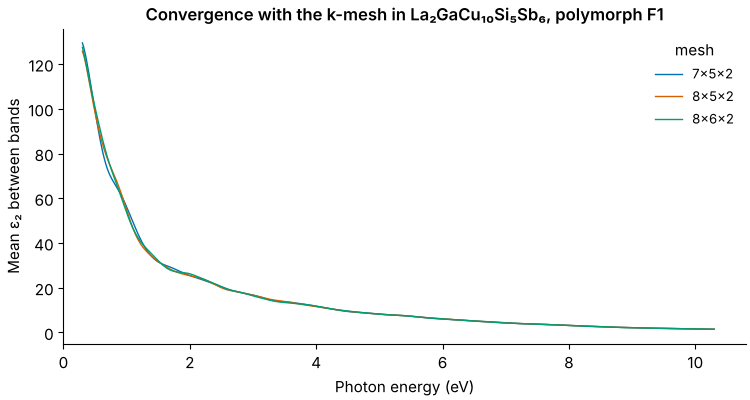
The mean ε₂ of transitions between bands on each k-mesh, as calculated, with no shift and no further smoothing.

### The spectrum

 These are rows of VASP's imaginary part, every 0.1 eV and then every 0.5, on the 8×6×2 mesh, which has only the transitions between bands.

```
  frequency dependent IMAGINARY DIELECTRIC FUNCTION (independent particle, no local field effects) density-density
     E(ev)      X         Y         Z
    0.100000   81.874212   89.860903   77.065294
    0.200000  124.890223  128.369590  123.233581
    0.300000  128.077805  122.830566  131.642118
    0.400000  114.697028  109.232686  118.401303
    0.500000  100.048360  101.875664   99.947261
    0.600000   87.341338   95.262099   82.917511
    0.700000   77.029890   86.639123   70.174344
    0.800000   68.465268   78.295369   61.860631
    0.900000   59.913536   70.506752   54.776599
    1.000000   51.346546   62.282289   47.315446
    1.100000   44.441049   54.262433   41.099637
    1.200000   40.047984   47.277947   37.300091
    1.300000   37.537310   41.159101   35.252648
    1.400000   35.593433   35.711002   33.747866
    1.500000   33.210799   31.170415   31.982764
    1.600000   30.583749   28.011050   29.966221
    1.700000   28.468637   26.636992   28.319895
    1.800000   27.128532   26.703515   27.464409
    1.900000   26.446504   26.950091   27.019814
    2.000000   26.107462   26.369818   26.248250
    2.100000   25.546063   25.101447   25.100337
    2.200000   24.419225   23.725822   24.147973
    2.300000   22.947661   22.468911   23.509574
    2.400000   21.444867   21.265793   22.605899
    2.500000   20.080768   20.074379   21.158283
    2.600000   19.222016   19.050685   19.685224
    2.700000   18.968550   18.277196   18.606868
    2.800000   18.641605   17.533801   17.801310
    2.900000   17.697382   16.713216   17.183851
    3.000000   16.425664   15.946972   16.759920
    3.100000   15.322300   15.247323   16.312844
    3.200000   14.499324   14.529258   15.653468
    3.300000   13.893152   13.844766   14.894938
    3.400000   13.509115   13.355166   14.254438
    3.500000   13.271393   13.093548   13.834289
    3.600000   12.986780   12.912554   13.601541
    3.700000   12.573591   12.691151   13.450567
    3.800000   12.135527   12.382026   13.291222
    3.900000   11.756854   11.932990   13.043003
    4.000000   11.370229   11.357743   12.648204
    4.100000   10.907639   10.767240   12.132051
    4.200000   10.436893   10.239241   11.584111
    4.300000   10.031963    9.760953   11.111408
    4.400000    9.680626    9.310590   10.752789
    4.500000    9.386685    8.907381   10.434370
    4.600000    9.167706    8.564586   10.080125
    4.700000    9.000536    8.262385    9.706745
    4.800000    8.835885    7.979310    9.348137
    4.900000    8.625421    7.732741    8.980627
    5.000000    8.375214    7.584752    8.566778
    5.100000    8.145494    7.568323    8.138741
    5.200000    7.990479    7.615978    7.793211
    5.300000    7.894354    7.602424    7.561690
    5.400000    7.755473    7.453986    7.358200
    5.500000    7.498093    7.207938    7.100216
    5.600000    7.176588    6.946369    6.804614
    5.700000    6.886688    6.696986    6.513965
    5.800000    6.663559    6.461601    6.244793
    5.900000    6.500539    6.257371    6.028849
    6.000000    6.345871    6.091555    5.874646
    6.100000    6.135416    5.948772    5.719965
    6.200000    5.884513    5.798541    5.510902
    6.300000    5.648969    5.621789    5.279033
    6.400000    5.433878    5.420655    5.090464
    6.500000    5.219808    5.204042    4.952569
    6.600000    5.000608    4.992614    4.815998
    6.700000    4.768056    4.812979    4.651958
    6.800000    4.524044    4.671320    4.477676
    6.900000    4.299848    4.545848    4.318611
    7.000000    4.126021    4.414912    4.188041
    7.100000    3.993717    4.287158    4.084799
    7.200000    3.874571    4.184159    3.988275
    7.300000    3.765687    4.110488    3.877592
    7.400000    3.677138    4.052139    3.758142
    7.500000    3.603585    3.979861    3.654480
    7.600000    3.521965    3.862752    3.569517
    7.700000    3.408619    3.709695    3.476072
    7.800000    3.261587    3.567044    3.356929
    7.900000    3.099973    3.448555    3.218085
    8.000000    2.948168    3.330012    3.078577
    8.100000    2.819768    3.199945    2.959519
    8.200000    2.715044    3.059432    2.864367
    8.300000    2.628984    2.911942    2.779515
    8.400000    2.554079    2.763573    2.686076
    8.500000    2.485022    2.622302    2.573754
    8.600000    2.420520    2.502733    2.454351
    8.700000    2.355357    2.412862    2.345690
    8.800000    2.279176    2.343775    2.252313
    8.900000    2.190140    2.282038    2.175609
    9.000000    2.098319    2.214909    2.115604
    9.100000    2.011636    2.133002    2.062384
    9.200000    1.934173    2.043783    2.011283
    9.300000    1.865186    1.965228    1.970271
    9.400000    1.795774    1.904905    1.941114
    9.500000    1.725513    1.855586    1.912320
    9.600000    1.667163    1.806874    1.871634
    9.700000    1.623860    1.756790    1.814475
    9.800000    1.582411    1.709872    1.746431
    9.900000    1.530585    1.670076    1.680756
   10.000000    1.467558    1.638163    1.622760
   10.100000    1.402643    1.607774    1.567059
   10.200000    1.348253    1.571212    1.515953
   10.300000    1.308913    1.530186    1.477300
   10.500000    1.259523    1.448084    1.418056
   11.000000    1.229248    1.251107    1.260534
   11.500000    1.090148    1.105869    1.112398
   12.000000    0.979129    0.975843    0.992932
   12.500000    0.880368    0.884524    0.855427
   13.000000    0.793511    0.780068    0.770818
   13.500000    0.710076    0.693273    0.703104
   14.000000    0.632552    0.636471    0.644897
   14.500000    0.567765    0.582830    0.585127
   15.000000    0.514296    0.554494    0.544529
   15.500000    0.491260    0.513704    0.508968
   16.000000    0.480038    0.466372    0.476699
   16.500000    0.456967    0.445894    0.457173
   17.000000    0.436908    0.432884    0.443538
   17.500000    0.551046    0.538158    0.528935
   18.000000    0.642643    0.587139    0.581600
   18.500000    0.575026    0.560661    0.560829
   19.000000    0.631332    0.600744    0.635568
   19.500000    0.782104    0.677272    0.795421
   20.000000    0.750388    0.660218    0.742748
```

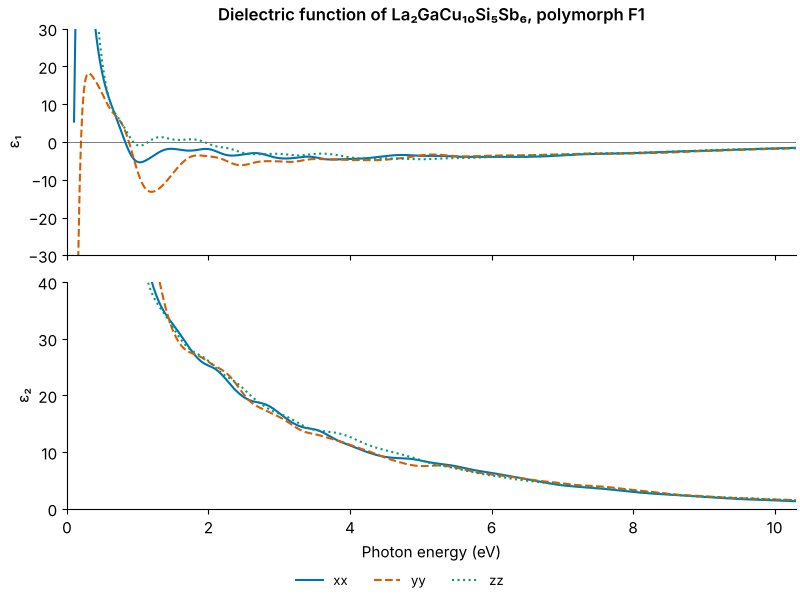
The real (top) and imaginary (bottom) diagonal parts of the dielectric tensor from independent transitions in r²SCAN+rVV10, with the free electrons' term. It is drawn from 0.1 eV, with the scales cut.

The table gives the tensor that results, in the axes above, each value as a mean over 0.02 eV. The complex index is n + ik = √ε, the absorption coefficient is α = 4πk/λ, and the reflectance face on is |(√ε − 1)/(√ε + 1)|². In the table n, k and α are those of the mean of the tensor's diagonal, and R is the mean over its three principal polarisations.

| Energy (eV) | ε₁ xx | ε₁ yy | ε₁ zz | ε₂ xx | ε₂ yy | ε₂ zz | n | k | α (1/µm) | R (%) |
| --- | --- | --- | --- | --- | --- | --- | --- | --- | --- | --- |
| 0.2 | 66.54 | 1.06 | 96.64 | 164.83 | 203.07 | 139.22 | 10.780 | 7.840 | 15.89 | 78.7 |
| 0.3 | 50.43 | 18.14 | 67.97 | 142.76 | 152.83 | 132.87 | 9.885 | 7.224 | 21.97 | 77.0 |
| 0.4 | 30.30 | 16.25 | 39.63 | 121.41 | 124.39 | 118.17 | 8.758 | 6.926 | 28.08 | 75.6 |
| 0.5 | 18.10 | 12.75 | 21.04 | 102.39 | 106.06 | 100.32 | 7.799 | 6.598 | 33.44 | 74.2 |
| 0.6 | 11.24 | 9.08 | 11.12 | 88.13 | 92.66 | 83.60 | 7.044 | 6.256 | 38.04 | 72.8 |
| 0.7 | 6.23 | 6.71 | 7.04 | 78.03 | 82.88 | 71.12 | 6.492 | 5.957 | 42.26 | 71.6 |
| 0.8 | 1.13 | 3.91 | 4.19 | 69.72 | 77.06 | 62.92 | 6.043 | 5.783 | 46.89 | 70.8 |
| 0.9 | -3.29 | -1.50 | 0.93 | 61.01 | 72.40 | 55.72 | 5.557 | 5.672 | 51.74 | 70.3 |
| 1.0 | -5.30 | -7.93 | -0.90 | 52.23 | 65.48 | 48.27 | 5.041 | 5.488 | 55.62 | 69.5 |
| 1.1 | -5.04 | -12.11 | -0.57 | 45.07 | 56.45 | 42.05 | 4.600 | 5.202 | 58.00 | 68.2 |
| 1.2 | -3.92 | -13.20 | 0.62 | 39.98 | 47.75 | 38.05 | 4.289 | 4.888 | 59.45 | 66.7 |
| 1.3 | -2.74 | -12.36 | 1.28 | 36.51 | 40.65 | 35.76 | 4.081 | 4.612 | 60.76 | 65.3 |
| 1.4 | -1.96 | -10.54 | 1.07 | 34.24 | 35.21 | 33.95 | 3.928 | 4.387 | 62.24 | 64.0 |
| 1.5 | -1.82 | -8.25 | 0.65 | 32.50 | 31.38 | 31.96 | 3.805 | 4.198 | 63.82 | 62.8 |
| 1.6 | -2.07 | -6.06 | 0.54 | 30.77 | 29.05 | 30.04 | 3.710 | 4.037 | 65.46 | 61.6 |
| 1.7 | -2.28 | -4.43 | 0.66 | 28.95 | 27.85 | 28.57 | 3.641 | 3.908 | 67.34 | 60.5 |
| 1.8 | -2.21 | -3.63 | 0.67 | 27.23 | 27.29 | 27.63 | 3.586 | 3.819 | 69.67 | 59.8 |
| 1.9 | -1.93 | -3.60 | 0.27 | 25.97 | 26.73 | 26.95 | 3.525 | 3.766 | 72.51 | 59.4 |
| 2.0 | -1.88 | -3.80 | -0.48 | 25.26 | 25.92 | 26.09 | 3.449 | 3.734 | 75.70 | 59.1 |
| 2.1 | -2.41 | -4.05 | -1.12 | 24.63 | 25.15 | 24.91 | 3.354 | 3.711 | 79.00 | 59.0 |
| 2.2 | -3.17 | -4.58 | -1.44 | 23.52 | 24.43 | 23.81 | 3.244 | 3.686 | 82.20 | 59.0 |
| 2.3 | -3.58 | -5.40 | -1.76 | 22.06 | 23.40 | 23.00 | 3.124 | 3.652 | 85.14 | 58.8 |
| 2.4 | -3.54 | -6.05 | -2.35 | 20.72 | 21.85 | 22.20 | 2.998 | 3.601 | 87.60 | 58.6 |
| 2.5 | -3.28 | -6.11 | -2.93 | 19.70 | 20.15 | 21.11 | 2.883 | 3.524 | 89.30 | 58.1 |
| 2.6 | -3.00 | -5.69 | -3.20 | 19.07 | 18.81 | 19.91 | 2.802 | 3.438 | 90.59 | 57.4 |
| 2.7 | -2.98 | -5.26 | -3.25 | 18.76 | 18.00 | 18.88 | 2.748 | 3.374 | 92.34 | 56.8 |
| 2.8 | -3.36 | -5.09 | -3.22 | 18.44 | 17.41 | 18.01 | 2.691 | 3.336 | 94.69 | 56.6 |
| 2.9 | -3.92 | -5.08 | -3.14 | 17.80 | 16.82 | 17.30 | 2.620 | 3.303 | 97.08 | 56.4 |
| 3.0 | -4.29 | -5.15 | -3.13 | 16.87 | 16.20 | 16.80 | 2.544 | 3.266 | 99.30 | 56.2 |
| 3.1 | -4.38 | -5.26 | -3.31 | 15.91 | 15.48 | 16.29 | 2.465 | 3.224 | 101.30 | 56.0 |
| 3.2 | -4.26 | -5.25 | -3.51 | 15.09 | 14.65 | 15.64 | 2.387 | 3.168 | 102.75 | 55.7 |
| 3.3 | -4.03 | -4.99 | -3.54 | 14.51 | 13.89 | 14.90 | 2.329 | 3.099 | 103.67 | 55.0 |
| 3.4 | -3.88 | -4.66 | -3.37 | 14.21 | 13.43 | 14.29 | 2.298 | 3.041 | 104.81 | 54.4 |
| 3.5 | -4.04 | -4.51 | -3.16 | 14.00 | 13.16 | 13.91 | 2.273 | 3.012 | 106.84 | 54.1 |
| 3.6 | -4.40 | -4.53 | -3.08 | 13.57 | 12.85 | 13.73 | 2.232 | 2.998 | 109.37 | 54.1 |
| 3.7 | -4.64 | -4.56 | -3.18 | 12.88 | 12.47 | 13.59 | 2.179 | 2.979 | 111.71 | 54.2 |
| 3.8 | -4.64 | -4.60 | -3.42 | 12.19 | 12.12 | 13.40 | 2.126 | 2.956 | 113.87 | 54.1 |
| 3.9 | -4.56 | -4.70 | -3.75 | 11.65 | 11.74 | 13.11 | 2.071 | 2.937 | 116.09 | 54.2 |
| 4.0 | -4.51 | -4.78 | -4.08 | 11.17 | 11.29 | 12.66 | 2.009 | 2.914 | 118.16 | 54.3 |
| 4.1 | -4.47 | -4.80 | -4.31 | 10.68 | 10.84 | 12.10 | 1.944 | 2.882 | 119.76 | 54.2 |
| 4.2 | -4.35 | -4.81 | -4.39 | 10.19 | 10.41 | 11.54 | 1.886 | 2.841 | 120.94 | 54.0 |
| 4.3 | -4.18 | -4.83 | -4.38 | 9.76 | 9.97 | 11.06 | 1.834 | 2.798 | 121.93 | 53.8 |
| 4.4 | -3.97 | -4.81 | -4.35 | 9.41 | 9.49 | 10.66 | 1.789 | 2.753 | 122.77 | 53.4 |
| 4.5 | -3.75 | -4.70 | -4.35 | 9.15 | 9.01 | 10.32 | 1.752 | 2.708 | 123.52 | 53.0 |
| 4.6 | -3.55 | -4.53 | -4.38 | 8.99 | 8.59 | 10.01 | 1.723 | 2.669 | 124.43 | 52.6 |
| 4.7 | -3.45 | -4.34 | -4.44 | 8.92 | 8.22 | 9.68 | 1.696 | 2.636 | 125.58 | 52.3 |
| 4.8 | -3.46 | -4.11 | -4.50 | 8.87 | 7.89 | 9.34 | 1.667 | 2.608 | 126.89 | 52.1 |
| 4.9 | -3.57 | -3.83 | -4.55 | 8.73 | 7.64 | 8.98 | 1.637 | 2.581 | 128.21 | 51.9 |
| 5.0 | -3.67 | -3.54 | -4.59 | 8.50 | 7.53 | 8.58 | 1.607 | 2.553 | 129.36 | 51.7 |
| 5.1 | -3.69 | -3.36 | -4.55 | 8.25 | 7.56 | 8.17 | 1.583 | 2.524 | 130.48 | 51.4 |
| 5.2 | -3.68 | -3.34 | -4.44 | 8.04 | 7.62 | 7.83 | 1.564 | 2.503 | 131.92 | 51.3 |
| 5.3 | -3.69 | -3.46 | -4.34 | 7.88 | 7.62 | 7.58 | 1.543 | 2.493 | 133.90 | 51.3 |
| 5.4 | -3.77 | -3.64 | -4.31 | 7.72 | 7.49 | 7.36 | 1.512 | 2.488 | 136.16 | 51.6 |
| 5.5 | -3.87 | -3.78 | -4.30 | 7.49 | 7.24 | 7.10 | 1.468 | 2.478 | 138.12 | 52.0 |
| 5.6 | -3.94 | -3.83 | -4.27 | 7.22 | 6.94 | 6.82 | 1.423 | 2.457 | 139.46 | 52.2 |
| 5.7 | -3.94 | -3.82 | -4.21 | 6.95 | 6.66 | 6.55 | 1.383 | 2.430 | 140.37 | 52.3 |
| 5.8 | -3.92 | -3.76 | -4.15 | 6.72 | 6.41 | 6.29 | 1.348 | 2.400 | 141.08 | 52.2 |
| 5.9 | -3.91 | -3.68 | -4.06 | 6.52 | 6.21 | 6.05 | 1.320 | 2.371 | 141.81 | 52.0 |
| 6.0 | -3.92 | -3.62 | -3.97 | 6.32 | 6.04 | 5.86 | 1.294 | 2.347 | 142.74 | 52.0 |
| 6.1 | -3.94 | -3.58 | -3.90 | 6.11 | 5.90 | 5.68 | 1.267 | 2.326 | 143.83 | 52.0 |
| 6.2 | -3.95 | -3.56 | -3.86 | 5.89 | 5.75 | 5.48 | 1.237 | 2.306 | 144.94 | 52.1 |
| 6.3 | -3.96 | -3.56 | -3.79 | 5.67 | 5.60 | 5.27 | 1.206 | 2.286 | 145.94 | 52.2 |
| 6.4 | -3.96 | -3.57 | -3.69 | 5.44 | 5.41 | 5.09 | 1.175 | 2.262 | 146.75 | 52.3 |
| 6.5 | -3.93 | -3.54 | -3.61 | 5.20 | 5.21 | 4.95 | 1.145 | 2.237 | 147.37 | 52.3 |
| 6.6 | -3.89 | -3.48 | -3.56 | 4.97 | 5.03 | 4.82 | 1.117 | 2.211 | 147.92 | 52.3 |
| 6.7 | -3.84 | -3.41 | -3.52 | 4.74 | 4.88 | 4.66 | 1.090 | 2.185 | 148.41 | 52.3 |
| 6.8 | -3.76 | -3.36 | -3.46 | 4.51 | 4.76 | 4.50 | 1.063 | 2.159 | 148.80 | 52.3 |
| 6.9 | -3.66 | -3.34 | -3.40 | 4.30 | 4.63 | 4.35 | 1.039 | 2.132 | 149.08 | 52.3 |
| 7.0 | -3.54 | -3.31 | -3.33 | 4.14 | 4.47 | 4.20 | 1.015 | 2.103 | 149.22 | 52.2 |
| 7.1 | -3.43 | -3.25 | -3.25 | 4.00 | 4.31 | 4.08 | 0.996 | 2.074 | 149.25 | 51.9 |
| 7.2 | -3.33 | -3.17 | -3.18 | 3.89 | 4.18 | 3.97 | 0.981 | 2.047 | 149.36 | 51.7 |
| 7.3 | -3.25 | -3.09 | -3.13 | 3.79 | 4.10 | 3.87 | 0.969 | 2.024 | 149.78 | 51.4 |
| 7.4 | -3.20 | -3.05 | -3.09 | 3.70 | 4.04 | 3.76 | 0.956 | 2.007 | 150.52 | 51.4 |
| 7.5 | -3.17 | -3.06 | -3.04 | 3.61 | 3.98 | 3.65 | 0.939 | 1.992 | 151.45 | 51.4 |
| 7.6 | -3.14 | -3.08 | -2.99 | 3.49 | 3.88 | 3.55 | 0.920 | 1.979 | 152.43 | 51.6 |
| 7.7 | -3.11 | -3.10 | -2.96 | 3.36 | 3.75 | 3.46 | 0.897 | 1.965 | 153.32 | 51.9 |
| 7.8 | -3.06 | -3.10 | -2.94 | 3.23 | 3.59 | 3.35 | 0.871 | 1.948 | 153.99 | 52.3 |
| 7.9 | -3.01 | -3.07 | -2.92 | 3.10 | 3.45 | 3.22 | 0.845 | 1.927 | 154.33 | 52.6 |
| 8.0 | -2.95 | -3.03 | -2.87 | 2.97 | 3.31 | 3.09 | 0.820 | 1.904 | 154.36 | 52.7 |
| 8.1 | -2.88 | -3.00 | -2.81 | 2.85 | 3.19 | 2.97 | 0.799 | 1.879 | 154.28 | 52.8 |
| 8.2 | -2.80 | -2.97 | -2.75 | 2.74 | 3.06 | 2.88 | 0.780 | 1.857 | 154.30 | 52.9 |
| 8.3 | -2.72 | -2.94 | -2.70 | 2.65 | 2.92 | 2.78 | 0.759 | 1.834 | 154.31 | 53.0 |
| 8.4 | -2.64 | -2.89 | -2.67 | 2.57 | 2.77 | 2.68 | 0.738 | 1.811 | 154.17 | 53.1 |
| 8.5 | -2.58 | -2.82 | -2.62 | 2.50 | 2.63 | 2.56 | 0.717 | 1.785 | 153.81 | 53.2 |
| 8.6 | -2.53 | -2.72 | -2.56 | 2.43 | 2.50 | 2.44 | 0.699 | 1.758 | 153.23 | 53.2 |
| 8.7 | -2.49 | -2.61 | -2.48 | 2.35 | 2.41 | 2.33 | 0.683 | 1.730 | 152.56 | 53.1 |
| 8.8 | -2.44 | -2.53 | -2.39 | 2.26 | 2.35 | 2.24 | 0.670 | 1.704 | 151.96 | 52.9 |
| 8.9 | -2.39 | -2.47 | -2.30 | 2.17 | 2.29 | 2.17 | 0.658 | 1.679 | 151.46 | 52.7 |
| 9.0 | -2.33 | -2.43 | -2.21 | 2.09 | 2.21 | 2.12 | 0.646 | 1.656 | 151.04 | 52.6 |
| 9.1 | -2.28 | -2.37 | -2.14 | 2.01 | 2.12 | 2.07 | 0.633 | 1.632 | 150.56 | 52.5 |
| 9.2 | -2.22 | -2.30 | -2.08 | 1.93 | 2.03 | 2.02 | 0.621 | 1.607 | 149.88 | 52.3 |
| 9.3 | -2.16 | -2.22 | -2.02 | 1.86 | 1.96 | 1.98 | 0.611 | 1.582 | 149.12 | 52.1 |
| 9.4 | -2.09 | -2.14 | -1.97 | 1.79 | 1.91 | 1.95 | 0.603 | 1.559 | 148.54 | 51.8 |
| 9.5 | -2.03 | -2.08 | -1.94 | 1.72 | 1.86 | 1.91 | 0.595 | 1.538 | 148.14 | 51.6 |
| 9.6 | -1.95 | -2.02 | -1.91 | 1.66 | 1.81 | 1.86 | 0.586 | 1.518 | 147.70 | 51.4 |
| 9.7 | -1.88 | -1.97 | -1.87 | 1.61 | 1.76 | 1.81 | 0.576 | 1.497 | 147.16 | 51.3 |
| 9.8 | -1.82 | -1.91 | -1.83 | 1.57 | 1.71 | 1.75 | 0.568 | 1.476 | 146.62 | 51.1 |
| 9.9 | -1.78 | -1.85 | -1.79 | 1.53 | 1.66 | 1.69 | 0.559 | 1.456 | 146.09 | 50.9 |
| 10.0 | -1.73 | -1.79 | -1.75 | 1.47 | 1.63 | 1.63 | 0.550 | 1.435 | 145.49 | 50.8 |
| 10.1 | -1.67 | -1.74 | -1.71 | 1.41 | 1.60 | 1.57 | 0.541 | 1.414 | 144.75 | 50.6 |
| 10.2 | -1.60 | -1.71 | -1.65 | 1.36 | 1.56 | 1.52 | 0.533 | 1.392 | 143.87 | 50.3 |
| 10.5 | -1.40 | -1.60 | -1.50 | 1.27 | 1.44 | 1.42 | 0.517 | 1.329 | 141.43 | 49.1 |
| 11.0 | -1.19 | -1.39 | -1.30 | 1.22 | 1.25 | 1.26 | 0.500 | 1.242 | 138.45 | 47.2 |
| 11.5 | -1.04 | -1.19 | -1.13 | 1.09 | 1.10 | 1.11 | 0.475 | 1.160 | 135.17 | 46.0 |
| 12.0 | -0.91 | -1.03 | -0.98 | 0.98 | 0.98 | 0.99 | 0.453 | 1.086 | 132.06 | 44.9 |
| 12.5 | -0.76 | -0.87 | -0.82 | 0.88 | 0.88 | 0.86 | 0.436 | 1.004 | 127.15 | 43.2 |
| 13.0 | -0.64 | -0.72 | -0.67 | 0.79 | 0.78 | 0.77 | 0.423 | 0.924 | 121.79 | 41.2 |
| 13.5 | -0.53 | -0.60 | -0.53 | 0.71 | 0.70 | 0.71 | 0.413 | 0.851 | 116.43 | 39.2 |
| 14.0 | -0.40 | -0.45 | -0.41 | 0.63 | 0.64 | 0.64 | 0.414 | 0.771 | 109.37 | 36.1 |
| 14.5 | -0.29 | -0.35 | -0.31 | 0.57 | 0.59 | 0.59 | 0.416 | 0.699 | 102.73 | 33.3 |
| 15.0 | -0.17 | -0.24 | -0.21 | 0.52 | 0.55 | 0.55 | 0.430 | 0.625 | 95.08 | 29.4 |
| 15.5 | -0.06 | -0.15 | -0.10 | 0.50 | 0.50 | 0.51 | 0.454 | 0.554 | 87.06 | 25.0 |
| 16.0 | 0.03 | -0.05 | -0.01 | 0.48 | 0.47 | 0.48 | 0.482 | 0.493 | 79.89 | 21.0 |
| 16.5 | 0.13 | 0.06 | 0.10 | 0.45 | 0.45 | 0.45 | 0.528 | 0.427 | 71.34 | 16.1 |
| 17.0 | 0.26 | 0.18 | 0.21 | 0.44 | 0.44 | 0.45 | 0.596 | 0.372 | 64.05 | 11.3 |
| 17.5 | 0.38 | 0.29 | 0.32 | 0.54 | 0.53 | 0.53 | 0.691 | 0.388 | 68.82 | 8.2 |
| 18.0 | 0.34 | 0.28 | 0.30 | 0.64 | 0.58 | 0.58 | 0.702 | 0.429 | 78.21 | 8.9 |
| 18.5 | 0.33 | 0.29 | 0.34 | 0.59 | 0.56 | 0.57 | 0.699 | 0.411 | 77.06 | 8.5 |
| 19.0 | 0.47 | 0.33 | 0.47 | 0.62 | 0.60 | 0.63 | 0.766 | 0.403 | 77.52 | 6.7 |
| 19.5 | 0.38 | 0.34 | 0.38 | 0.78 | 0.67 | 0.79 | 0.775 | 0.483 | 95.48 | 8.4 |
| 20.0 | 0.39 | 0.33 | 0.32 | 0.75 | 0.66 | 0.74 | 0.755 | 0.473 | 95.87 | 8.6 |

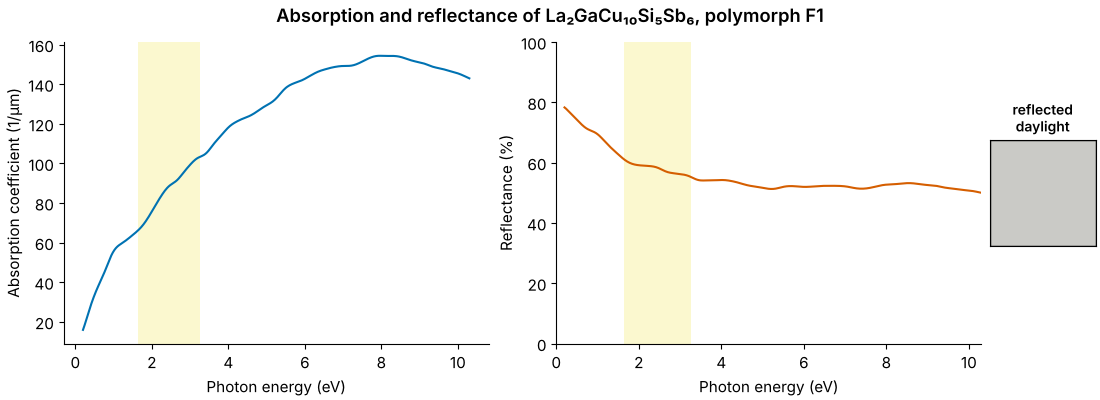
The absorption coefficient of the mean permittivity (left), and the reflectance face on as a mean over polarisations, smoothed by 0.05 eV (middle). Yellow marks the visible range. The square is the colour of reflected daylight.

Reflected daylight has the CIELAB coordinates L* 81, a* 0, b* 2, which is light grey.

### Energy loss and films

A fast electron loses energy in proportion to −Im(1/ε), which peaks at a plasmon, where ε₁ passes through zero. A peak at which ε₁ stays far from zero comes from transitions between bands, and the main plasmon can lie above the range shown. Local fields, which are left out, move such peaks.

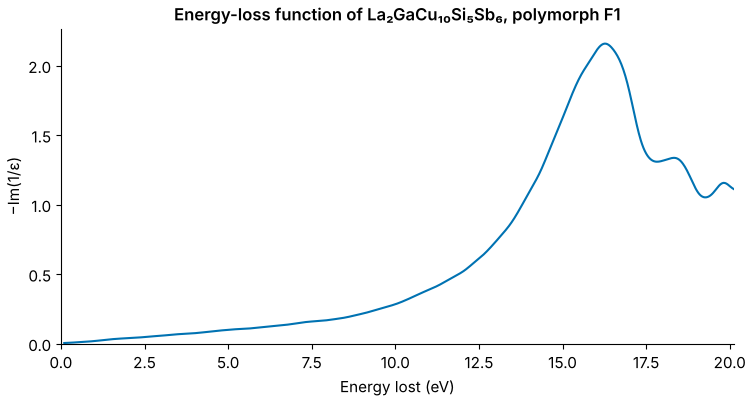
The loss function of the mean permittivity, as fast electrons would see it at small angles, smoothed by 0.1 eV.

| Peak (eV) | −Im(1/ε) | ε₁ there | ε₂ there |
| --- | --- | --- | --- |
| 16.28 | 2.16 | 0.05 | 0.46 |



A free-standing film of thickness d passes the share |(1 − r²) e^(iδ) / (1 − r² e^(2iδ))|² of the light, with r = (√ε − 1)/(√ε + 1) and δ = 2π √ε d/λ. The table gives it in %, for the mean permittivity.

| Wavelength (nm) | 5 nm | 20 nm | 50 nm |
| --- | --- | --- | --- |
| 193 | 44.6 | 5.4 | 0.1 |
| 248 | 40.9 | 5.8 | 0.1 |
| 355 | 37.7 | 6.2 | 0.3 |
| 405 | 36.9 | 6.3 | 0.3 |
| 486 | 36.7 | 6.6 | 0.5 |
| 589 | 36.0 | 6.9 | 0.7 |
| 656 | 37.2 | 7.5 | 0.9 |
| 1064 | 36.7 | 7.4 | 1.2 |
| 1550 | 34.3 | 6.8 | 1.4 |
| 2500 | 36.6 | 7.7 | 1.8 |

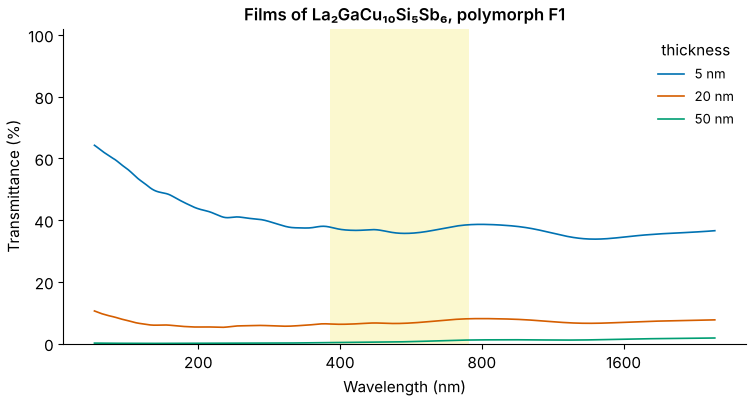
The transmittance of free-standing films of fine grains. Yellow marks the visible range.

### Error bars

Each value was found again on each mesh alone. Its error bar is their standard deviation. The meshes are close to each other, and all have the same count along a₃, so that covers only part of the sampling's error, and not the smearing, the functional or the assumed damping. Every mesh has the carriers' plasma energies, whose own error is left out.

|  | Value | 7×5×2 | 8×5×2 | 8×6×2 | ± |
| --- | --- | --- | --- | --- | --- |
| Plasma edge along y, where ε₁ first rises through zero (eV) | 0.20 | 0.20 | 0.19 | 0.21 | 0.01 |
| Reflectance at 193 nm (%) | 52.3 | 52.1 | 52.4 | 52.4 | 0.2 |
| Reflectance at 450 nm (%) | 56.7 | 56.7 | 56.3 | 57.0 | 0.4 |
| Reflectance at 589 nm (%) | 59.0 | 59.0 | 58.8 | 59.4 | 0.3 |
| Reflectance at 1550 nm (%) | 70.8 | 70.2 | 71.2 | 71.2 | 0.6 |

### Limits

n, k, α, the loss function and the films use the plain mean of ε, which is rough wherever ε₁ has unlike signs along the axes.

Further known sources of error: the limited number of empty bands.
